# Phonon polaritons: VCo5F20, polymorph S9

The nominal charges in VCo5F20 are V +5, Co +3 and F -1.

The modes are from r²SCAN+rVV10 with a Hubbard U of 4.9 eV on Co, and the response to a field from HSE06, in our DFT code. The log of the vibrations tells of the spins and the U.

Light and a polar vibration of the same frequency mix into a phonon polariton. Its wave vector is k = 2πν√ε(ν), where ε(ν) is ε∞ plus each mode's S/(ν₀² − ν²). The strengths S follow from the Born charges and the modes, and are printed in the log of the infrared spectrum.

With ε∞ of 2.787, 2.826 and 2.872 along x, y and z, and without damping, these give the following. A dash marks a negative permittivity, at which no wave travels. Only the diagonal is used, which is approximate in a crystal of this low symmetry.

| cm⁻¹ | ε xx | ε yy | ε zz | k/2π along x, y, z's fields (cm⁻¹) |
| --- | --- | --- | --- | --- |
| 15.4 | 7.84 | 6.72 | 10.02 | 43 40 49 |
| 30.4 | 7.93 | 6.77 | 10.20 | 86 79 97 |
| 45.4 | 8.10 | 6.89 | 10.58 | 129 119 148 |
| 60.4 | 8.41 | 7.10 | 9.66 | 175 161 188 |
| 75.4 | 9.28 | 7.05 | 11.72 | 230 200 258 |
| 90.4 | 9.82 | 8.31 | 13.37 | 283 261 331 |
| 105.4 | 9.31 | 7.81 | 14.45 | 322 295 401 |
| 120.4 | 7.54 | 7.74 | 12.74 | 331 335 430 |
| 135.4 | 16.28 | 5.91 | 45.91 | 546 329 917 |
| 150.4 | 11.14 | 8.16 | -0.16 | 502 430 – |
| 165.4 | 29.92 | 13.77 | 2.98 | 905 614 285 |
| 180.4 | 24.37 | 12.48 | 13.89 | 891 637 672 |
| 195.4 | 1.09 | 7.10 | 6.72 | 204 521 507 |
| 210.4 | 5.50 | 10.31 | -3.51 | 493 676 – |
| 225.4 | 16.89 | 25.29 | -4.91 | 926 1134 – |
| 240.4 | -3.80 | -7.68 | 2.65 | – – 392 |
| 255.4 | 0.64 | -41.03 | 4.91 | 204 – 566 |
| 270.4 | 6.06 | 0.47 | -18.98 | 666 185 – |
| 285.4 | 22.82 | 4.09 | 3.97 | 1363 577 569 |
| 300.4 | 0.08 | 3.25 | -13.26 | 83 542 – |
| 315.4 | 5.66 | 3.04 | 0.71 | 751 550 265 |
| 330.4 | 28.64 | 10.03 | 1.40 | 1768 1046 391 |
| 345.4 | 0.69 | 3.86 | 8.11 | 287 678 983 |
| 360.4 | 9.96 | 7.55 | 10.95 | 1137 990 1193 |
| 375.4 | 4.10 | 29.50 | 39.42 | 761 2039 2357 |
| 390.4 | 6.65 | -3.59 | 3.96 | 1007 – 777 |
| 405.4 | 1.76 | 1.65 | 0.34 | 538 521 238 |
| 420.4 | 1.71 | 3.22 | 2.67 | 550 755 687 |
| 435.4 | 4.08 | 4.50 | 4.97 | 880 924 970 |
| 450.4 | 4.09 | 5.08 | -3.94 | 911 1015 – |
| 465.4 | 10.10 | 7.44 | 6.18 | 1479 1270 1156 |
| 480.4 | 4.09 | 8.13 | 5.30 | 972 1370 1106 |
| 495.4 | 12.15 | 17.23 | 9.89 | 1727 2056 1558 |
| 510.4 | 16.92 | 0.69 | 4.59 | 2100 424 1094 |
| 525.4 | -3.84 | -0.26 | 21.76 | – – 2451 |
| 540.4 | -9.94 | -15.16 | -44.27 | – – – |
| 555.4 | -2.77 | 2.15 | -12.30 | – 814 – |
| 570.4 | -6.67 | -5.66 | -7.69 | – – – |
| 585.4 | -2.45 | -1.61 | -3.54 | – – – |
| 600.4 | -0.47 | 0.00 | -1.00 | – – – |
| 615.4 | 0.53 | 3.77 | 1.64 | 450 1196 787 |
| 630.4 | 0.31 | 0.60 | -1.19 | 349 489 – |
| 645.4 | -2.85 | -0.87 | -0.44 | – – – |
| 660.4 | 0.50 | 1.39 | 0.24 | 468 778 321 |
| 675.4 | 1.09 | 2.07 | 0.81 | 705 971 609 |
| 690.4 | 1.90 | 3.45 | 1.95 | 953 1283 964 |
| 705.4 | 0.81 | 2.08 | -1.72 | 634 1017 – |
| 720.4 | -3.44 | -12.54 | 0.06 | – – 181 |
| 735.4 | 1.39 | 1.47 | 0.88 | 866 891 690 |
| 750.4 | 2.04 | 2.91 | 1.27 | 1071 1279 847 |
| 765.4 | 3.22 | 6.43 | 1.81 | 1374 1940 1030 |
| 780.4 | 7.84 | -0.02 | 4.96 | 2185 – 1738 |
| 795.4 | -1.17 | -1.63 | 0.01 | – – 74 |
| 810.4 | 0.39 | -0.01 | 0.85 | 508 – 746 |
| 825.4 | 0.88 | 0.60 | 1.14 | 776 637 881 |
| 840.4 | 1.15 | 0.94 | 1.31 | 901 814 963 |
| 855.4 | 1.33 | 1.17 | 1.44 | 985 924 1027 |
| 870.4 | 1.46 | 1.34 | 1.54 | 1050 1006 1080 |
| 885.4 | 1.56 | 1.47 | 1.62 | 1105 1072 1129 |
| 900.4 | 1.64 | 1.57 | 1.70 | 1154 1130 1173 |
| 915.4 | 1.72 | 1.66 | 1.76 | 1199 1181 1215 |
| 930.4 | 1.78 | 1.74 | 1.82 | 1241 1227 1255 |
| 945.4 | 1.83 | 1.81 | 1.87 | 1280 1271 1293 |
| 960.4 | 1.88 | 1.87 | 1.92 | 1318 1312 1329 |
| 975.4 | 1.93 | 1.92 | 1.96 | 1354 1351 1365 |
| 990.4 | 1.97 | 1.96 | 2.00 | 1389 1388 1400 |
| 1005.4 | 2.00 | 2.01 | 2.03 | 1424 1424 1434 |
| 1020.4 | 2.04 | 2.05 | 2.07 | 1457 1459 1468 |

Where some of the whole tensor's principal values are negative and others positive the crystal is hyperbolic, and guides light on cones. These are the ranges over which the number of negative values stays the same, leaving out those narrower than 3 cm⁻¹:

| From (cm⁻¹) | To (cm⁻¹) | Signs |
| --- | --- | --- |
| 143 | 150 | one principal value negative |
| 157 | 163 | one principal value negative |
| 173 | 178 | one principal value negative |
| 182 | 186 | one principal value negative |
| 187 | 191 | one principal value negative |
| 200 | 205 | one principal value negative |
| 208 | 211 | one principal value negative |
| 220 | 227 | one principal value negative |
| 231 | 235 | one principal value negative |
| 238 | 242 | two negative |
| 243 | 249 | two negative |
| 249 | 254 | one principal value negative |
| 255 | 262 | one principal value negative |
| 265 | 274 | one principal value negative |
| 276 | 280 | one principal value negative |
| 283 | 287 | one principal value negative |
| 290 | 298 | one principal value negative |
| 300 | 303 | one principal value negative |
| 314 | 318 | one principal value negative |
| 327 | 330 | one principal value negative |
| 331 | 335 | one principal value negative |
| 341 | 346 | one principal value negative |
| 362 | 368 | one principal value negative |
| 376 | 382 | one principal value negative |
| 388 | 394 | one principal value negative |
| 395 | 402 | two negative |
| 402 | 408 | one principal value negative |
| 448 | 453 | one principal value negative |
| 471 | 479 | one principal value negative |
| 507 | 514 | one principal value negative |
| 519 | 530 | two negative |
| 530 | 536 | one principal value negative |
| 536 | 544 | two negative |
| 544 | 551 | one principal value negative |
| 551 | 561 | two negative |
| 564 | 589 | all three negative |
| 589 | 598 | two negative |
| 598 | 605 | one principal value negative |
| 605 | 617 | two negative |
| 617 | 621 | all three negative |
| 621 | 625 | two negative |
| 625 | 644 | one principal value negative |
| 646 | 672 | one principal value negative |
| 697 | 700 | one principal value negative |
| 701 | 719 | one principal value negative |
| 721 | 733 | one principal value negative |
| 774 | 784 | one principal value negative |
| 784 | 800 | two negative |
| 800 | 818 | one principal value negative |

A flat face binds a surface polariton near where ε rises through −1, and a small sphere resonates where it rises through −2. Taking each axis as if it were isotropic, and leaving out crossings that lie within 1 cm⁻¹ of a mode with strength along that axis:

| Axis | ε = −1 (cm⁻¹) | ε = −2 (cm⁻¹) |
| --- | --- | --- |
| x | 140, 168, 175, 184, 188, 204, 233, 241, 250, 289, 295, 327, 333, 345, 349, 365, 383, 400, 416, 475, 508, 516, 527, 545, 556, 597, 609, 620, 648, 702, 722, 796 | 168, 175, 183, 188, 204, 233, 241, 249, 288, 294, 327, 333, 345, 348, 364, 383, 399, 416, 474, 508, 516, 526, 544, 556, 589, 607, 618, 646, 701, 721, 793 |
| y | 222, 229, 234, 248, 261, 268, 327, 332, 379, 391, 399, 510, 518, 525, 550, 553, 590, 621, 645, 699, 725, 780, 799 | 222, 229, 234, 248, 260, 267, 326, 379, 391, 398, 510, 518, 524, 549, 552, 583, 620, 645, 699, 723, 779, 794 |
| z | 150, 155, 162, 183, 189, 211, 229, 239, 249, 267, 272, 279, 302, 315, 329, 343, 347, 363, 380, 383, 389, 402, 451, 473, 509, 549, 560, 600, 612, 633, 707, 791 | 150, 154, 189, 211, 239, 248, 266, 272, 278, 302, 315, 329, 343, 347, 363, 380, 401, 451, 472, 509, 549, 559, 595, 609, 624, 705, 789 |

With a break of under 0.5 cm⁻¹ taken as none, the widest band in which ε is under −1 is 561.3–596.9 cm⁻¹ along x, 561.3–590.4 cm⁻¹ along y and 561.3–600.4 cm⁻¹ along z. Such a band can end within 1 cm⁻¹ of a mode, and so at a crossing that the table leaves out.

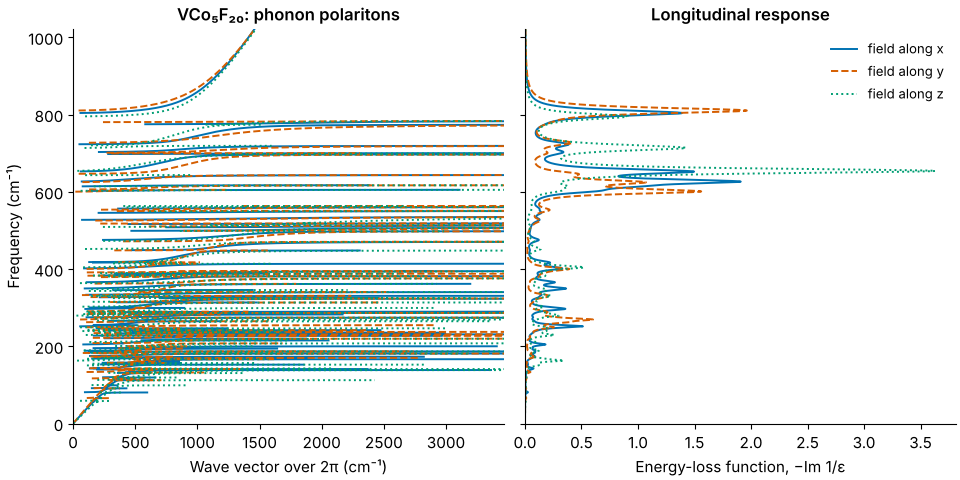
Left: the dispersion of light in polymorph S9 of VCo5F20, without damping, for a field along each Cartesian axis. No wave travels where a curve is missing. Right: the energy-loss function with the assumed widths, which peaks at the longitudinal frequencies.

The widest ranges over which it is hyperbolic without a break, on a grid with steps of 0.17 cm⁻¹, are 507–563, 621–672 and 774–818 cm⁻¹.
